# Powder patterns and thermal motion: Zr5Po4F12, polymorph S1

DFT here is VASP in r²SCAN+rVV10.

The nominal charges in Zr5Po4F12 are Zr +4, Po -2 and F -1.

The potential here is PET-MAD (pet-mad-s v1.6.0), an open one that learned r²SCAN and covers these elements. It has no spin–orbit coupling, and no bar covers that. Po is given a mass of 208.98, and the heat and damage of radioactive decay are left out.

A powder pattern is how a laboratory would recognise the phase. The lines' places follow from the cell by Bragg's law, λ = 2d sin θ, and their strengths from the structure factor F = Σ f·exp(−2π² g·U·g)·exp(2πi g·r), summed over the atoms. Here g is the reciprocal vector of length 1/d, r an atom's place, U its tensor of mean square displacements, and f its scattering strength. For X-rays f starts at the atomic number and falls with sin θ/λ, and for neutrons it's a fixed length, which doesn't grow with the atomic number. Both come from standard tables for neutral, natural atoms. The wavelength is set to λ = 1.5406 Å (copper Kα₁) throughout.

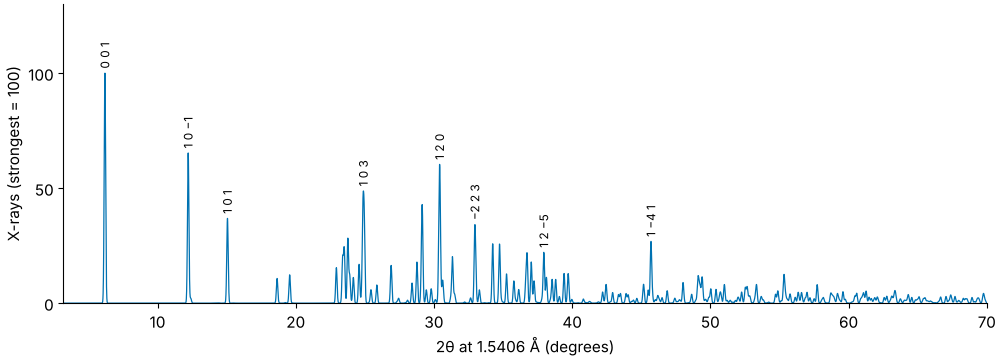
The calculated powder pattern of S1, for X-rays. Lines are given a full width of 0.12°, and some strong peaks are labelled, in the conventional cell of S1, by the reflection that adds the most at their top.

## Polymorph S1

DFT's static cell, in P1, has a = 7.777, b = 7.874 and c = 14.780 Å, with α = 96.7°, β = 102.2° and γ = 107.1°. The thermal strain comes from PET-MAD's phonons in twelve strained cells. To first order it is the elastic compliance times Σ E·γ/V, where E is a mode's energy with its zero-point part, γ its Grüneisen tensor and V the volume. At 300 K that gives 0.81%, 0.89% and 0.47% along a, b and c. The cell then has a = 7.840, b = 7.944 and c = 14.849 Å, with α = 96.7°, β = 101.9° and γ = 107.4°, which is 2.1% larger in volume. The fractional coordinates are left as DFT's.

### Thermal motion

An atom of mass m has U = Σ E·e·e*/(m·ω²), averaged over the mesh's wave vectors and summed over the branches, where E is a mode's energy with its zero-point part and e the atom's part of its eigenvector. These come from PET-MAD's harmonic phonons, on a mesh of 10×10×4. A finite mesh misses a little of the longest waves' motion. At 300 K the distinct sites have the following, in Å², with B = 8π²U for the mean.

| Element and Wyckoff letter | x | y | z | Least U | Middle | Greatest | Mean U | B |
| --- | --- | --- | --- | --- | --- | --- | --- | --- |
| F a | 0.1269 | 0.3615 | 0.8827 | 0.0090 | 0.0117 | 0.0143 | 0.0117 | 0.92 |
| F a | 0.0818 | 0.0586 | 0.7058 | 0.0055 | 0.0100 | 0.0200 | 0.0118 | 0.93 |
| F a | 0.0065 | 0.1990 | 0.3596 | 0.0086 | 0.0161 | 0.0221 | 0.0156 | 1.23 |
| F a | 0.0391 | 0.3035 | 0.5999 | 0.0088 | 0.0124 | 0.0205 | 0.0139 | 1.10 |
| F a | 0.4017 | 0.3647 | 0.6003 | 0.0092 | 0.0152 | 0.0224 | 0.0156 | 1.23 |
| F a | 0.0139 | 0.7476 | 0.5859 | 0.0086 | 0.0138 | 0.0210 | 0.0145 | 1.14 |
| F a | 0.7467 | 0.1533 | 0.6566 | 0.0087 | 0.0095 | 0.0138 | 0.0107 | 0.84 |
| F a | 0.0280 | 0.1322 | 0.9851 | 0.0070 | 0.0135 | 0.0186 | 0.0130 | 1.03 |
| F a | 0.0832 | 0.0198 | 0.5052 | 0.0083 | 0.0141 | 0.0292 | 0.0172 | 1.36 |
| F a | 0.2987 | 0.3767 | 0.7540 | 0.0060 | 0.0120 | 0.0156 | 0.0112 | 0.88 |
| F a | 0.8664 | 0.0790 | 0.8048 | 0.0074 | 0.0093 | 0.0173 | 0.0114 | 0.90 |
| F a | 0.3992 | 0.8754 | 0.5891 | 0.0082 | 0.0171 | 0.0251 | 0.0168 | 1.33 |
| F a | 0.1140 | 0.9103 | 0.8663 | 0.0093 | 0.0121 | 0.0168 | 0.0127 | 1.00 |
| F a | 0.4928 | 0.1776 | 0.7285 | 0.0052 | 0.0101 | 0.0250 | 0.0134 | 1.06 |
| F a | 0.9923 | 0.7213 | 0.3528 | 0.0085 | 0.0165 | 0.0237 | 0.0162 | 1.28 |
| F a | 0.0880 | 0.5696 | 0.7499 | 0.0054 | 0.0112 | 0.0308 | 0.0158 | 1.25 |
| F a | 0.7548 | 0.8382 | 0.6652 | 0.0078 | 0.0110 | 0.0148 | 0.0112 | 0.88 |
| F a | 0.8233 | 0.3791 | 0.8101 | 0.0072 | 0.0114 | 0.0139 | 0.0108 | 0.86 |
| F a | 0.7680 | 0.5299 | 0.6676 | 0.0088 | 0.0105 | 0.0161 | 0.0118 | 0.93 |
| F a | 0.0427 | 0.6326 | 0.9612 | 0.0071 | 0.0137 | 0.0194 | 0.0134 | 1.06 |
| F a | 0.0576 | 0.5049 | 0.4811 | 0.0078 | 0.0134 | 0.0396 | 0.0203 | 1.60 |
| F a | 0.2872 | 0.8684 | 0.7346 | 0.0071 | 0.0100 | 0.0195 | 0.0122 | 0.96 |
| F a | 0.8118 | 0.7110 | 0.8177 | 0.0077 | 0.0100 | 0.0149 | 0.0109 | 0.86 |
| F a | 0.4873 | 0.6723 | 0.7219 | 0.0054 | 0.0103 | 0.0261 | 0.0139 | 1.10 |
| Zr a | 0.1676 | 0.2291 | 0.2436 | 0.0066 | 0.0118 | 0.0245 | 0.0143 | 1.13 |
| Zr a | 0.5780 | 0.4562 | 0.7500 | 0.0042 | 0.0052 | 0.0095 | 0.0063 | 0.50 |
| Zr a | 0.0139 | 0.2885 | 0.7403 | 0.0045 | 0.0054 | 0.0104 | 0.0068 | 0.54 |
| Zr a | 0.1716 | 0.2940 | 0.4903 | 0.0064 | 0.0078 | 0.0148 | 0.0097 | 0.76 |
| Zr a | 0.9384 | 0.3592 | 0.9751 | 0.0061 | 0.0107 | 0.0345 | 0.0171 | 1.35 |
| Zr a | 0.1570 | 0.7375 | 0.2386 | 0.0070 | 0.0124 | 0.0235 | 0.0143 | 1.13 |
| Zr a | 0.5792 | 0.9521 | 0.7288 | 0.0043 | 0.0053 | 0.0087 | 0.0061 | 0.48 |
| Zr a | 0.0032 | 0.7901 | 0.7272 | 0.0046 | 0.0054 | 0.0094 | 0.0064 | 0.51 |
| Zr a | 0.1604 | 0.7847 | 0.4814 | 0.0065 | 0.0086 | 0.0133 | 0.0095 | 0.75 |
| Zr a | 0.9432 | 0.8520 | 0.9748 | 0.0059 | 0.0093 | 0.0126 | 0.0093 | 0.73 |
| Po a | 0.6060 | 0.4934 | 0.9560 | 0.0094 | 0.0103 | 0.0123 | 0.0106 | 0.84 |
| Po a | 0.8453 | 0.8799 | 0.1667 | 0.0087 | 0.0112 | 0.0132 | 0.0110 | 0.87 |
| Po a | 0.3137 | 0.4954 | 0.1299 | 0.0093 | 0.0102 | 0.0386 | 0.0194 | 1.53 |
| Po a | 0.4050 | 0.0846 | 0.3967 | 0.0092 | 0.0122 | 0.0138 | 0.0117 | 0.92 |
| Po a | 0.5969 | 0.9940 | 0.9347 | 0.0090 | 0.0100 | 0.0134 | 0.0108 | 0.85 |
| Po a | 0.8536 | 0.3698 | 0.1691 | 0.0099 | 0.0120 | 0.0384 | 0.0201 | 1.59 |
| Po a | 0.3200 | 0.0085 | 0.1264 | 0.0083 | 0.0117 | 0.0192 | 0.0130 | 1.03 |
| Po a | 0.4040 | 0.5884 | 0.3985 | 0.0099 | 0.0133 | 0.0141 | 0.0124 | 0.98 |

| T (K) | Mean U of F | Mean U of Zr | Mean U of Po |
| --- | --- | --- | --- |
| 0 | 0.0039 | 0.0014 | 0.0013 |
| 100 | 0.0060 | 0.0037 | 0.0047 |
| 200 | 0.0096 | 0.0068 | 0.0091 |
| 300 | 0.0136 | 0.0100 | 0.0136 |
| 400 | 0.0177 | 0.0132 | 0.0181 |
| 600 | 0.0262 | 0.0197 | 0.0272 |
| 900 | 0.0389 | 0.0295 | 0.0407 |

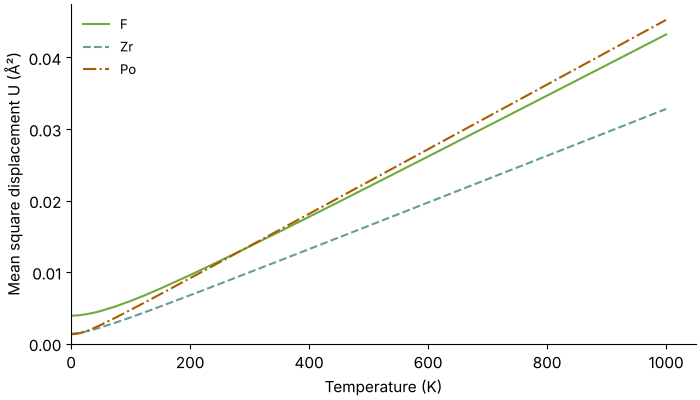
The harmonic mean square displacement along one direction in S1, averaged over directions and over each element's atoms. What remains at 0 K is zero-point motion.

### The strongest X-ray line, worked through

For 0 0 1, d = 14.2608 Å, so 2θ = 6.19° and sin θ/λ = 0.0351 per Å. Each element's sum is over its atoms in the calculated cell of 42, and holds their phases and thermal factors.

| Element | f (electrons) | Sum, real part | Imaginary part |
| --- | --- | --- | --- |
| F | 8.91 | −4.267 | −13.571 |
| Zr | 39.41 | −0.244 | −2.115 |
| Po | 83.32 | 2.648 | 3.705 |

Adding f times each sum gives |F| = 202.1 electrons. The line's strength is |F|² times the number of equivalent reflections, 2, times the Lorentz and polarisation factor (1 + cos²2θ)/(sin²θ·cos θ) = 682.5.

### Lines

From 2θ = 3.1° to 70°, 208 distinct reflections reach 1% of the strongest for X-rays. These are the 150 strongest. Reflections that overlap are listed apart.

| h k l | d (Å) | 2θ (°) | Equivalents | X-ray F (electrons) | X-ray strength (strongest = 100) |
| --- | --- | --- | --- | --- | --- |
| 0 0 1 | 14.2608 | 6.19 | 2 | 202.1 | 100.0 |
| 1 0 −1 | 7.2375 | 12.22 | 2 | 309.1 | 59.5 |
| 1 0 0 | 7.2343 | 12.22 | 2 | 96.0 | 5.7 |
| 0 0 2 | 7.1304 | 12.40 | 2 | 58.8 | 2.1 |
| 1 0 −2 | 5.8815 | 15.05 | 2 | 161.2 | 10.6 |
| 1 0 1 | 5.8764 | 15.06 | 2 | 255.1 | 26.5 |
| 0 0 3 | 4.7536 | 18.65 | 2 | 202.1 | 10.7 |
| 1 0 2 | 4.5340 | 19.56 | 2 | 218.8 | 11.4 |
| 1 −2 0 | 3.8736 | 22.94 | 2 | 300.2 | 15.4 |
| 1 −2 1 | 3.7996 | 23.39 | 2 | 338.7 | 18.8 |
| 0 2 −1 | 3.7807 | 23.51 | 2 | 377.0 | 23.1 |
| 2 0 −1 | 3.7403 | 23.77 | 2 | 418.8 | 27.8 |
| 0 2 0 | 3.7197 | 23.90 | 2 | 274.8 | 11.8 |
| −1 2 1 | 3.6795 | 24.17 | 2 | 269.5 | 11.1 |
| 2 0 −2 | 3.6187 | 24.58 | 2 | 312.7 | 14.5 |
| 2 0 0 | 3.6171 | 24.59 | 2 | 128.6 | 2.4 |
| 0 2 −2 | 3.5926 | 24.76 | 2 | 128.1 | 2.4 |
| 1 0 −4 | 3.5795 | 24.85 | 2 | 361.0 | 18.8 |
| 1 0 3 | 3.5768 | 24.87 | 2 | 374.7 | 20.3 |
| 0 0 4 | 3.5652 | 24.96 | 2 | 482.5 | 33.4 |
| 1 −2 2 | 3.4981 | 25.44 | 2 | 205.3 | 5.8 |
| 0 2 1 | 3.4416 | 25.87 | 2 | 243.6 | 7.9 |
| 2 0 1 | 3.3110 | 26.91 | 2 | 343.4 | 14.4 |
| 0 2 −3 | 3.2473 | 27.44 | 2 | 133.2 | 2.1 |
| −2 2 1 | 3.1386 | 28.41 | 2 | 282.2 | 8.7 |
| 1 −2 3 | 3.1008 | 28.77 | 2 | 410.2 | 17.9 |
| 0 2 2 | 3.0656 | 29.11 | 2 | 358.9 | 13.3 |
| 2 −2 1 | 3.0601 | 29.16 | 2 | 575.0 | 34.1 |
| 1 2 −1 | 3.0307 | 29.45 | 2 | 233.5 | 5.5 |
| 1 2 −2 | 2.9953 | 29.80 | 2 | 241.3 | 5.7 |
| 2 0 −4 | 2.9408 | 30.37 | 2 | 528.6 | 26.4 |
| 2 0 2 | 2.9382 | 30.40 | 2 | 266.0 | 6.7 |
| 1 2 0 | 2.9346 | 30.44 | 2 | 644.0 | 39.0 |
| 1 0 −5 | 2.9190 | 30.60 | 2 | 245.1 | 5.6 |
| −1 2 3 | 2.9136 | 30.66 | 2 | 238.0 | 5.2 |
| 0 2 −4 | 2.8627 | 31.22 | 2 | 158.0 | 2.2 |
| 0 0 5 | 2.8522 | 31.34 | 2 | 465.4 | 19.1 |
| 2 −2 2 | 2.8378 | 31.50 | 2 | 190.6 | 3.2 |
| 1 2 1 | 2.7399 | 32.66 | 2 | 161.5 | 2.1 |
| −2 2 3 | 2.7158 | 32.95 | 2 | 608.8 | 29.4 |
| 1 −2 4 | 2.7104 | 33.02 | 2 | 360.2 | 10.2 |
| 0 2 3 | 2.6897 | 33.28 | 2 | 272.3 | 5.7 |
| 1 2 −4 | 2.6160 | 34.25 | 2 | 594.7 | 25.8 |
| 2 0 −5 | 2.5818 | 34.72 | 2 | 259.8 | 4.8 |
| 2 0 3 | 2.5795 | 34.75 | 2 | 553.1 | 21.6 |
| −1 2 4 | 2.5440 | 35.25 | 2 | 429.9 | 12.6 |
| 0 2 −5 | 2.5075 | 35.78 | 2 | 374.3 | 9.3 |
| 3 0 −1 | 2.4839 | 36.13 | 2 | 295.8 | 5.7 |
| 1 0 −6 | 2.4506 | 36.64 | 2 | 333.2 | 7.0 |
| −2 2 4 | 2.4444 | 36.74 | 2 | 346.3 | 7.5 |
| −3 2 1 | 2.4442 | 36.74 | 2 | 449.2 | 12.6 |
| 3 −2 0 | 2.4251 | 37.04 | 2 | 538.3 | 17.8 |
| 3 0 −3 | 2.4125 | 37.24 | 2 | 383.5 | 8.9 |
| 1 −2 5 | 2.3697 | 37.94 | 2 | 377.4 | 8.3 |
| 1 2 −5 | 2.3688 | 37.95 | 2 | 489.5 | 13.9 |
| 0 2 4 | 2.3578 | 38.14 | 2 | 440.8 | 11.2 |
| 2 2 −2 | 2.3335 | 38.55 | 2 | 427.6 | 10.3 |
| 2 2 −1 | 2.3187 | 38.81 | 2 | 430.5 | 10.3 |
| 2 −2 4 | 2.3036 | 39.07 | 2 | 230.3 | 2.9 |
| 3 0 −4 | 2.2855 | 39.39 | 2 | 207.3 | 2.3 |
| 3 0 1 | 2.2840 | 39.42 | 2 | 446.3 | 10.7 |
| 2 0 −6 | 2.2690 | 39.69 | 2 | 342.0 | 6.2 |
| 2 0 4 | 2.2670 | 39.73 | 2 | 375.2 | 7.4 |
| 3 −2 2 | 2.2095 | 40.81 | 2 | 189.5 | 1.8 |
| −3 2 4 | 2.1397 | 42.20 | 2 | 323.5 | 4.8 |
| 3 0 −5 | 2.1277 | 42.45 | 2 | 380.5 | 6.6 |
| 1 0 6 | 2.1048 | 42.94 | 2 | 267.6 | 3.2 |
| 1 −2 6 | 2.0857 | 43.35 | 2 | 290.9 | 3.7 |
| 0 2 5 | 2.0790 | 43.50 | 2 | 306.1 | 4.0 |
| 2 −2 5 | 2.0614 | 43.89 | 2 | 227.0 | 2.2 |
| 2 2 −5 | 2.0602 | 43.91 | 2 | 218.2 | 2.0 |
| 3 −2 3 | 2.0541 | 44.05 | 2 | 293.2 | 3.6 |
| 1 2 4 | 2.0267 | 44.68 | 2 | 226.5 | 2.1 |
| 2 0 −7 | 2.0069 | 45.14 | 2 | 299.5 | 3.5 |
| 2 0 5 | 2.0052 | 45.18 | 2 | 364.5 | 5.2 |
| 2 2 2 | 1.9919 | 45.50 | 2 | 379.3 | 5.6 |
| 1 −4 1 | 1.9837 | 45.70 | 2 | 824.0 | 26.1 |
| −3 2 5 | 1.9799 | 45.79 | 2 | 322.6 | 4.0 |
| 1 −4 2 | 1.9636 | 46.19 | 2 | 281.2 | 3.0 |
| 0 2 −7 | 1.9515 | 46.50 | 2 | 230.7 | 2.0 |
| 2 −4 0 | 1.9368 | 46.87 | 2 | 360.5 | 4.7 |
| 2 2 −6 | 1.9153 | 47.43 | 2 | 234.4 | 1.9 |
| 3 −2 4 | 1.8932 | 48.02 | 2 | 292.1 | 2.9 |
| 4 −2 0 | 1.8930 | 48.02 | 2 | 398.0 | 5.4 |
| 4 0 −2 | 1.8702 | 48.65 | 2 | 257.0 | 2.2 |
| 4 0 −3 | 1.8545 | 49.09 | 2 | 268.6 | 2.4 |
| 4 0 −1 | 1.8541 | 49.10 | 2 | 425.6 | 5.9 |
| 1 −2 7 | 1.8522 | 49.15 | 2 | 378.9 | 4.7 |
| 2 −2 6 | 1.8504 | 49.20 | 2 | 266.9 | 2.3 |
| 0 2 6 | 1.8484 | 49.26 | 2 | 406.1 | 5.3 |
| 2 2 3 | 1.8451 | 49.35 | 2 | 245.1 | 1.9 |
| 1 0 −8 | 1.8432 | 49.40 | 2 | 455.2 | 6.7 |
| 1 0 7 | 1.8424 | 49.43 | 2 | 302.2 | 2.9 |
| 1 2 5 | 1.8261 | 49.90 | 2 | 236.7 | 1.8 |
| 3 2 −1 | 1.8217 | 50.03 | 2 | 422.9 | 5.6 |
| 4 0 −4 | 1.8094 | 50.39 | 2 | 309.7 | 2.9 |
| 4 0 0 | 1.8086 | 50.42 | 2 | 322.4 | 3.2 |
| 3 2 −4 | 1.7990 | 50.71 | 2 | 261.9 | 2.1 |
| 2 0 −8 | 1.7898 | 50.98 | 2 | 324.1 | 3.1 |
| 3 −4 0 | 1.7884 | 51.03 | 2 | 408.9 | 5.0 |
| 2 −4 4 | 1.7491 | 52.26 | 2 | 402.3 | 4.6 |
| 4 0 −5 | 1.7408 | 52.53 | 2 | 470.3 | 6.2 |
| −1 4 3 | 1.7366 | 52.66 | 2 | 464.1 | 6.0 |
| 3 −4 2 | 1.7329 | 52.78 | 2 | 253.7 | 1.8 |
| 1 −4 5 | 1.7303 | 52.87 | 2 | 273.9 | 2.1 |
| 1 4 −2 | 1.7186 | 53.26 | 2 | 266.7 | 1.9 |
| −4 2 5 | 1.7163 | 53.33 | 2 | 426.4 | 4.9 |
| 0 4 −5 | 1.7157 | 53.35 | 2 | 312.5 | 2.6 |
| 1 4 −3 | 1.7056 | 53.70 | 2 | 262.3 | 1.8 |
| −3 4 3 | 1.6763 | 54.71 | 2 | 387.2 | 3.8 |
| 1 4 0 | 1.6720 | 54.86 | 2 | 318.3 | 2.6 |
| −3 2 7 | 1.6714 | 54.89 | 2 | 293.0 | 2.2 |
| 1 −2 8 | 1.6599 | 55.30 | 2 | 448.6 | 5.0 |
| 3 2 −6 | 1.6592 | 55.33 | 2 | 447.1 | 5.0 |
| 0 2 7 | 1.6578 | 55.37 | 2 | 384.0 | 3.7 |
| 4 0 2 | 1.6555 | 55.46 | 2 | 297.2 | 2.2 |
| 3 0 −8 | 1.6479 | 55.74 | 2 | 312.1 | 2.4 |
| 3 0 5 | 1.6464 | 55.79 | 2 | 301.9 | 2.2 |
| −1 4 4 | 1.6318 | 56.33 | 2 | 352.5 | 3.0 |
| 2 2 −8 | 1.6307 | 56.38 | 2 | 290.2 | 2.0 |
| 1 −4 6 | 1.6253 | 56.58 | 2 | 400.3 | 3.8 |
| 1 4 −5 | 1.6145 | 56.99 | 2 | 436.4 | 4.4 |
| −3 4 4 | 1.6013 | 57.51 | 2 | 285.9 | 1.9 |
| 3 −4 4 | 1.5958 | 57.72 | 2 | 364.7 | 3.0 |
| −2 2 8 | 1.5955 | 57.74 | 2 | 411.4 | 3.8 |
| 0 0 9 | 1.5845 | 58.17 | 2 | 315.2 | 2.2 |
| 1 2 −9 | 1.5715 | 58.70 | 2 | 403.0 | 3.5 |
| −4 4 2 | 1.5693 | 58.79 | 2 | 287.5 | 1.8 |
| 4 −2 4 | 1.5661 | 58.93 | 2 | 294.0 | 1.9 |
| −5 2 2 | 1.5597 | 59.19 | 2 | 422.8 | 3.8 |
| 1 4 2 | 1.5502 | 59.59 | 2 | 463.3 | 4.5 |
| 4 −4 2 | 1.5301 | 60.46 | 2 | 377.9 | 2.9 |
| 3 2 3 | 1.5271 | 60.59 | 2 | 390.4 | 3.1 |
| −3 4 5 | 1.5181 | 60.98 | 2 | 311.4 | 1.9 |
| −5 2 4 | 1.5158 | 61.08 | 2 | 335.7 | 2.2 |
| 3 −4 5 | 1.5123 | 61.24 | 2 | 356.5 | 2.5 |
| 3 0 6 | 1.5113 | 61.28 | 2 | 385.0 | 2.9 |
| 4 2 −3 | 1.5070 | 61.48 | 2 | 356.5 | 2.5 |
| 2 4 −4 | 1.4977 | 61.91 | 2 | 313.8 | 1.9 |
| −4 4 4 | 1.4833 | 62.57 | 2 | 339.2 | 2.2 |
| 2 4 0 | 1.4673 | 63.33 | 2 | 347.2 | 2.2 |
| 4 2 −5 | 1.4664 | 63.38 | 2 | 338.1 | 2.1 |
| 5 −2 2 | 1.4421 | 64.57 | 2 | 375.1 | 2.5 |
| −4 2 8 | 1.4232 | 65.54 | 2 | 324.5 | 1.8 |
| 4 2 1 | 1.4019 | 66.66 | 2 | 397.1 | 2.6 |
| 3 2 −9 | 1.3888 | 67.37 | 2 | 350.9 | 2.0 |
| 5 −2 3 | 1.3830 | 67.70 | 2 | 421.8 | 2.8 |
| 4 −2 6 | 1.3722 | 68.30 | 2 | 360.0 | 2.0 |
| −2 4 7 | 1.3612 | 68.93 | 2 | 391.7 | 2.4 |
| 3 2 5 | 1.3465 | 69.79 | 2 | 347.1 | 1.8 |

## Limits

As a test, six supercells were drawn from the harmonic phonons' own distribution of displacements, with zero-point motion. This is the rms force that the harmonic constants miss in them, as a share of the whole, at the first of 100, 300 and 600 K where it passes 40%. A large share need not shift an element's mean frequency much.

| T (K) | All atoms of S1 | F | Zr | Po |
| --- | --- | --- | --- | --- |
| 600 | 39% | 35% | 40% | 48% |

Texture, absorption, anomalous scattering and diffuse scattering are left out. With the force constants interpolated between the supercell's own wave vectors, S1 has imaginary modes down to 0.31i THz, which are left out of any sum that meets them. At q = (1/2, 1/2, 0) in the conventional cell's reciprocal axes, interpolation gives 0.31i THz, and a supercell that holds that wave vector gives 0.24i THz. So the potential has a weak instability there, and values that hang on the lowest modes are unsure. For Po in S1 48% of the rms force isn't harmonic at 600 K, so that element's motion is rough from there. No separate long-range electric term is added to the phonons, so the splitting of longitudinal from transverse optical modes is missing at Γ and rough near it. No neutron scattering length is tabulated for Po in pymatgen, so there is no neutron pattern.


DFT did not finish relaxing S1, so its peaks' angles, and their shifts in PET-MAD's cell, are for a cell that isn't at DFT's
  minimum.